# The electronic structure of SrSn3PbTe9, state by state (part 2 of 2)

The nominal charges in SrSn3PbTe9 are Sr +2, Sn +4, Pb +4 and Te -2. A search with a learned interatomic potential found its low states, of which a few were chosen to stand for the rest. The states were relaxed in DFT (VASP 6.6.1, r²SCAN+rVV10, PAW, a cutoff of 600 eV, no spin-orbit coupling and no U), keeping their symmetry. They were picked by the potential's energies, as the lowest states of the close polymorphs and of some unlike ones, with samples of the orderings, so some low states are left out. The relaxations used a coarser k-mesh than the final energies and bands. A structure is given by its space group, its conventional cell in Å and degrees, and one atom of each site, with its Wyckoff position and fractional coordinates. Wave vectors and meshes refer to the primitive cell that was calculated, which isn't always the one printed. An atom's neighbours are those within 1.2 times the distance of its nearest, with each distance scaled by the two atoms' covalent radii, and any within the sum of those radii.

F3-1, one ordering of polymorph F3, has 42 atoms in the cell that was calculated.
Its relaxation, from the learned potential's structure, with the volume in Å³/atom, the pressure in GPa, the largest force in eV/Å and the energy in meV/atom above the last step's:
31.899 +1.17 0.617 +8.75
32.540 +0.43 0.590 +5.85
32.730 +0.27 0.300 -0.07
32.804 +0.09 0.189 -1.35
32.872 -0.09 0.150 -1.50
32.864 0.00 0.054 -1.94
32.840 +0.04 0.070 -1.95
32.844 +0.03 0.021 -2.05
32.844 +0.17 0.536 +8.52
33.505 -0.47 0.507 +9.67
32.785 +0.17 0.281 +4.49
32.785 +0.14 0.339 +2.70
32.133 +0.89 0.363 +4.05
32.740 +0.05 0.123 +0.68
32.649 +0.07 0.045 +0.22
32.645 +0.05 0.035 +0.10
32.645 +0.09 0.177 +5.26
33.302 -0.55 0.181 +6.02
32.623 +0.20 0.138 +4.16
32.812 -0.03 0.112 +3.75
32.812 -0.05 0.249 +2.80
32.160 +0.66 0.295 +3.68
32.723 0.00 0.110 +0.76
32.640 +0.07 0.076 +0.23
32.683 +0.02 0.040 +0.05
32.706 -0.02 0.032 0.00
The relaxation didn't finish. Its last structure:
P1; a 4.437, b 13.582, c 23.220, α 101.0, β 90.4, γ 90.0
Sr 0.297 0.302 0.835
Sr 0.307 0.634 0.831
Sr 0.309 0.966 0.831
Sn 0.813 0.189 0.000
Sn 0.322 0.166 0.428
Sn 0.321 0.401 0.141
Sn 0.813 0.523 0.001
Sn 0.327 0.499 0.425
Sn 0.321 0.739 0.141
Sn 0.813 0.855 0.999
Sn 0.327 0.830 0.426
Sn 0.321 0.069 0.139
Te 0.375 0.204 0.555
Te 0.803 0.483 0.875
Te 0.824 0.330 0.420
Te 0.820 0.239 0.148
Te 0.310 0.360 0.006
Te 0.311 0.455 0.281
Te 0.813 0.283 0.287
Te 0.773 0.262 0.716
Te 0.330 0.427 0.716
Te 0.373 0.533 0.552
Te 0.808 0.814 0.874
Te 0.833 0.665 0.426
Te 0.824 0.572 0.144
Te 0.310 0.692 0.006
Te 0.310 0.779 0.282
Te 0.875 0.617 0.281
Te 0.820 0.597 0.712
Te 0.272 0.760 0.711
Te 0.373 0.875 0.553
Te 0.805 0.147 0.874
Te 0.824 0.996 0.421
Te 0.820 0.907 0.148
Te 0.312 0.026 0.006
Te 0.379 0.117 0.283
Te 0.814 0.955 0.287
Te 0.825 0.924 0.713
Te 0.327 0.098 0.717
Pb 0.933 0.381 0.597
Pb 0.924 0.710 0.582
Pb 0.931 0.049 0.598
Sr has 8 or 9 Te at 3.28–3.90 Å (uncounted ones from 3.98); Sn has 6 Te at 2.86–3.39 Å; Pb has 7 Te at 3.11–3.69 Å; Te–Te contacts of 2.93–3.19 Å.
By those neighbours, the Sr polyhedra share corners and faces with one another and form sheets; the Sn polyhedra share corners and edges with one another and form sheets; the Pb polyhedra share corners, edges and faces with one another and form sheets. All the bonds between cations and anions together form isolated groups and a three-dimensional network.

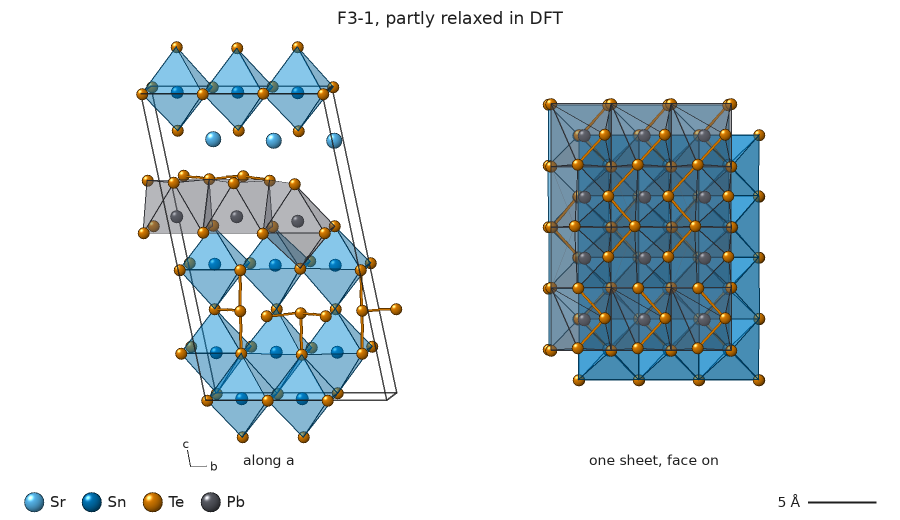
F3-1, partly relaxed in DFT, seen along a (left) and as one sheet, face on (right), with its conventional cell outlined. Polyhedra are drawn round Sn and Pb, and the bonds of Sr are left out.

Volume 32.71 Å³/atom. Energy +7.8 meV/atom above DFT's lowest, where the learned potential had +7.3 above its own lowest of these.
On the final k-mesh, 8×3×2, the largest force is 0.169 eV/Å.
It is a metal, with 0.241 states per eV and atom at the Fermi level, whose weight in the atoms' spheres is 67% Te p, 15% Sn s, 7% Sn p and 5% Te s.
The relaxation and the bands in r²SCAN+rVV10 took 16083 s on 60 CPU cores (Intel(R) Xeon(R) Processor), not counting earlier runs of it.
The density of states per eV and atom, smeared by 0.1 eV, against the energy in eV from the Fermi level. An orbital's share counts only what lies in the atoms' spheres. Energies with no states are left out. Columns: total, Sn s, Sn p, Te p, Pb p.
-8.0: 0.07 0.01 0.00 0.00 0.00
-7.8: 0.14 0.03 0.00 0.01 0.00
-7.6: 0.23 0.07 0.00 0.02 0.00
-7.4: 0.27 0.08 0.00 0.02 0.00
-7.2: 0.41 0.12 0.00 0.03 0.00
-7.0: 0.34 0.11 0.00 0.03 0.00
-6.8: 0.24 0.08 0.00 0.02 0.00
-6.6: 0.20 0.06 0.00 0.01 0.00
-6.4: 0.13 0.04 0.00 0.01 0.00
-6.2: 0.06 0.02 0.00 0.00 0.00
-6.0: 0.05 0.01 0.00 0.01 0.00
-5.8: 0.13 0.02 0.00 0.03 0.00
-5.6: 0.15 0.01 0.00 0.04 0.00
-5.4: 0.17 0.00 0.00 0.06 0.00
-5.2: 0.24 0.00 0.00 0.09 0.00
-5.0: 0.26 0.00 0.01 0.09 0.00
-4.8: 0.29 0.00 0.01 0.10 0.00
-4.6: 0.41 0.00 0.02 0.15 0.00
-4.4: 0.47 0.00 0.02 0.17 0.00
-4.2: 0.52 0.00 0.02 0.18 0.01
-4.0: 0.58 0.00 0.03 0.19 0.01
-3.8: 0.56 0.00 0.03 0.18 0.01
-3.6: 0.61 0.00 0.04 0.20 0.01
-3.4: 0.73 0.00 0.05 0.24 0.01
-3.2: 0.76 0.00 0.06 0.25 0.01
-3.0: 0.67 0.00 0.05 0.22 0.01
-2.8: 0.66 0.00 0.05 0.22 0.01
-2.6: 0.76 0.01 0.05 0.26 0.01
-2.4: 0.84 0.01 0.05 0.30 0.01
-2.2: 0.93 0.01 0.04 0.34 0.01
-2.0: 0.84 0.01 0.04 0.31 0.01
-1.8: 0.79 0.01 0.03 0.30 0.01
-1.6: 0.85 0.01 0.02 0.34 0.01
-1.4: 0.90 0.01 0.02 0.38 0.01
-1.2: 0.70 0.01 0.01 0.29 0.01
-1.0: 0.69 0.01 0.02 0.28 0.01
-0.8: 0.68 0.03 0.02 0.27 0.00
-0.6: 0.46 0.02 0.02 0.18 0.00
-0.4: 0.38 0.03 0.02 0.14 0.00
-0.2: 0.35 0.03 0.02 0.13 0.00
0.0: 0.26 0.02 0.01 0.10 0.00
0.2: 0.10 0.01 0.00 0.04 0.00
0.4: 0.11 0.01 0.00 0.04 0.00
0.6: 0.32 0.00 0.01 0.13 0.01
0.8: 0.27 0.00 0.01 0.11 0.01
1.0: 0.43 0.00 0.03 0.14 0.01
1.2: 0.42 0.00 0.07 0.12 0.01
1.4: 0.46 0.00 0.10 0.11 0.01
1.6: 0.43 0.00 0.09 0.10 0.01
1.8: 0.44 0.00 0.08 0.08 0.04
2.0: 0.64 0.00 0.08 0.14 0.07
2.2: 0.59 0.00 0.07 0.14 0.06
2.4: 0.61 0.01 0.10 0.11 0.05
2.6: 0.69 0.01 0.10 0.16 0.04
2.8: 0.50 0.00 0.07 0.11 0.03
3.0: 0.59 0.01 0.08 0.10 0.04
3.2: 0.67 0.01 0.09 0.12 0.05
3.4: 0.76 0.00 0.09 0.14 0.05
3.6: 0.81 0.00 0.11 0.13 0.04

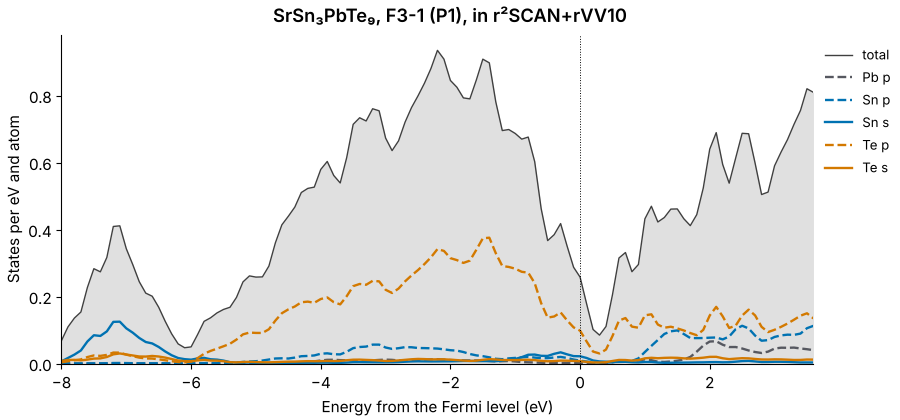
Density of states of F3-1, smeared by 0.1 eV. It is a metal. No bands along a path were calculated for this cell of 42 atoms.

F3-301, an ordering of polymorph F3, has 42 atoms in the cell that was calculated.
The relaxation didn't finish. Its last structure:
P1; a 4.455, b 13.581, c 23.287, α 101.1, β 90.5, γ 90.0
Sr 0.857 0.388 0.598
Sr 0.858 0.722 0.597
Sr 0.867 0.053 0.595
Sn 0.171 0.299 0.831
Sn 0.182 0.635 0.841
Sn 0.353 0.167 0.427
Sn 0.331 0.402 0.140
Sn 0.838 0.522 0.999
Sn 0.356 0.497 0.426
Sn 0.330 0.735 0.139
Sn 0.836 0.851 0.999
Sn 0.332 0.070 0.138
Te 0.360 0.208 0.554
Te 0.768 0.478 0.873
Te 0.855 0.330 0.419
Te 0.831 0.239 0.149
Te 0.331 0.364 0.006
Te 0.323 0.454 0.281
Te 0.827 0.284 0.287
Te 0.829 0.259 0.714
Te 0.339 0.429 0.716
Te 0.357 0.540 0.554
Te 0.773 0.812 0.874
Te 0.860 0.657 0.418
Te 0.835 0.572 0.145
Te 0.330 0.689 0.003
Te 0.322 0.780 0.279
Te 0.883 0.617 0.282
Te 0.890 0.595 0.718
Te 0.341 0.759 0.716
Te 0.360 0.874 0.557
Te 0.767 0.148 0.870
Te 0.856 0.003 0.418
Te 0.830 0.904 0.146
Te 0.333 0.017 0.005
Te 0.389 0.117 0.282
Te 0.825 0.954 0.282
Te 0.831 0.928 0.714
Te 0.387 0.093 0.714
Pb 0.203 0.970 0.834
Pb 0.836 0.189 0.000
Pb 0.358 0.832 0.426
Sr has 8 Te at 3.28–3.57 Å; Sn has 5 or 6 Te at 2.88–3.57 Å (uncounted ones from 3.60); Pb has 6 or 7 Te at 2.98–3.62 Å; Te–Te contacts of 2.94–3.18 Å.
By those neighbours, the Sr polyhedra share corners and faces with one another and form sheets; the Sn polyhedra share corners and edges with one another and form sheets; the Pb polyhedra share corners and edges with one another and form chains. All the bonds between cations and anions together form isolated groups and a three-dimensional network.
Volume 32.91 Å³/atom. Energy +17.7 meV/atom above DFT's lowest, where the learned potential had +14.8 above its own lowest of these.
On the final k-mesh, 8×3×2, the largest force is 0.197 eV/Å.
It is a metal, with 0.264 states per eV and atom at the Fermi level, whose weight in the atoms' spheres is 68% Te p, 14% Sn s, 5% Sn p and 5% Te s.
The relaxation and the bands in r²SCAN+rVV10 took 11927 s on 60 CPU cores (Intel(R) Xeon(R) Processor), not counting earlier runs of it.

F3-48, an ordering of polymorph F3, has 42 atoms in the cell that was calculated.
Its relaxation, from the learned potential's structure, with the volume in Å³/atom, the pressure in GPa, the largest force in eV/Å and the energy in meV/atom above the last step's:
32.478 +0.65 1.563 +28.96
33.131 +0.07 1.541 +29.45
32.511 +0.57 1.247 +15.71
32.726 +0.47 0.810 +4.21
32.820 +0.34 0.600 +0.33
32.894 +0.25 0.276 -2.45
33.304 -0.04 0.285 -3.52
33.188 -0.03 0.323 -3.45
33.144 +0.05 0.117 -4.35
33.260 -0.18 0.123 -4.41
33.128 +0.09 0.064 -4.68
33.229 +0.03 0.056 -4.77
33.336 +0.03 0.049 -4.74
33.402 -0.12 0.036 -4.74
33.315 -0.09 0.047 -4.81
33.231 -0.01 0.035 -4.86
33.231 +0.14 0.473 +7.95
32.571 +0.79 0.515 +8.54
33.143 +0.11 0.324 +5.11
33.078 -0.02 0.219 +3.23
33.078 -0.03 0.283 +2.82
32.421 +0.68 0.281 +4.14
33.050 -0.01 0.158 +1.21
32.914 +0.05 0.119 +0.17
32.887 +0.02 0.038 +0.01
32.887 +0.08 0.154 +3.39
33.549 -0.58 0.177 +4.55
32.924 +0.17 0.097 +2.34
32.924 +0.06 0.170 +0.90
32.924 +0.05 0.166 +0.90
32.270 +0.78 0.180 +2.35
32.921 +0.03 0.072 +0.21
32.920 -0.01 0.028 0.00
The relaxation didn't finish. Its last structure:
P1; a 4.474, b 13.603, c 23.174, α 101.3, β 90.7, γ 90.0
Sr 0.284 0.302 0.837
Sr 0.298 0.634 0.830
Sr 0.298 0.965 0.831
Sn 0.805 0.198 0.999
Sn 0.317 0.399 0.140
Sn 0.806 0.535 0.002
Sn 0.328 0.500 0.426
Sn 0.317 0.733 0.141
Sn 0.806 0.866 0.998
Sn 0.326 0.829 0.427
Sn 0.955 0.711 0.571
Sn 0.989 0.052 0.599
Te 0.390 0.206 0.561
Te 0.792 0.484 0.876
Te 0.824 0.336 0.421
Te 0.818 0.239 0.149
Te 0.304 0.358 0.004
Te 0.316 0.455 0.281
Te 0.821 0.282 0.287
Te 0.755 0.263 0.717
Te 0.320 0.426 0.718
Te 0.382 0.538 0.554
Te 0.798 0.813 0.872
Te 0.836 0.666 0.430
Te 0.820 0.565 0.141
Te 0.305 0.690 0.006
Te 0.317 0.776 0.283
Te 0.889 0.615 0.280
Te 0.812 0.598 0.713
Te 0.246 0.759 0.707
Te 0.386 0.876 0.555
Te 0.794 0.147 0.873
Te 0.824 0.990 0.421
Te 0.817 0.896 0.149
Te 0.306 0.022 0.001
Te 0.399 0.116 0.284
Te 0.821 0.953 0.288
Te 0.815 0.923 0.712
Te 0.320 0.098 0.716
Pb 0.316 0.166 0.430
Pb 0.316 0.065 0.139
Pb 0.954 0.383 0.597
Sr has 8 or 9 Te at 3.28–3.88 Å; Sn has 5 or 6 Te at 2.86–3.60 Å (uncounted ones from 3.44); Pb has 6 or 7 Te at 2.98–3.62 Å; Te–Te contacts of 2.90–3.18 Å.
By those neighbours, the Sr polyhedra share corners and faces with one another and form sheets; the Sn polyhedra share corners and edges with one another and form sheets; the Pb polyhedra share corners and edges with one another and form chains. All the bonds between cations and anions together form isolated groups and a three-dimensional network.

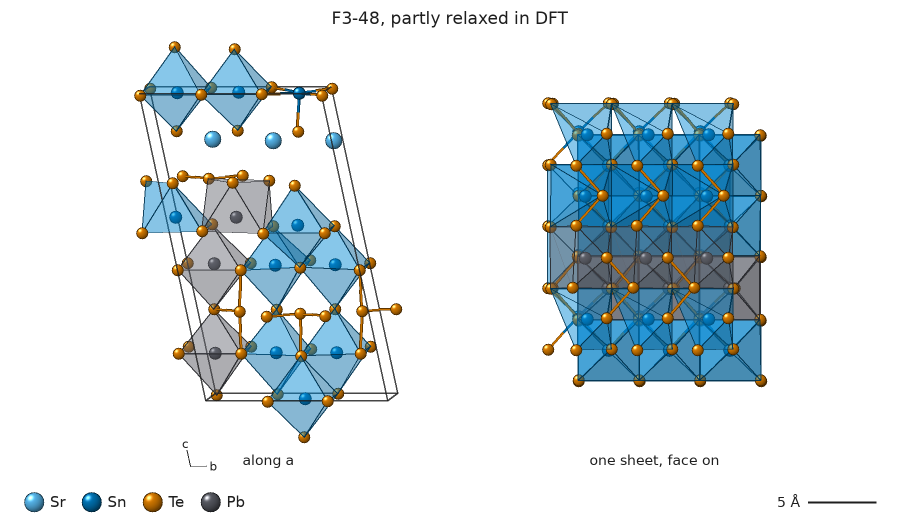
F3-48, partly relaxed in DFT, seen along a (left) and as one sheet, face on (right), with its conventional cell outlined. Polyhedra are drawn round Sn and Pb where four to nine neighbours enclose it, and the bonds of Sr are left out.

Volume 32.92 Å³/atom. Energy +12.3 meV/atom above DFT's lowest, where the learned potential had +10.5 above its own lowest of these.
On the final k-mesh, 8×3×2, the largest force is 0.143 eV/Å.
It is a metal, with 0.249 states per eV and atom at the Fermi level, whose weight in the atoms' spheres is 68% Te p, 14% Sn s, 6% Sn p and 4% Te s.
The relaxation and the bands in r²SCAN+rVV10 took 19106 s on 60 CPU cores (Intel(R) Xeon(R) Processor), not counting earlier runs of it.
The density of states per eV and atom, smeared by 0.1 eV, against the energy in eV from the Fermi level. An orbital's share counts only what lies in the atoms' spheres. Energies with no states are left out. Columns: total, Sn s, Sn p, Pb s, Te p.
-8.0: 0.13 0.01 0.00 0.06 0.01
-7.8: 0.03 0.01 0.00 0.00 0.00
-7.6: 0.11 0.03 0.00 0.00 0.01
-7.4: 0.31 0.09 0.00 0.00 0.03
-7.2: 0.42 0.13 0.00 0.01 0.03
-7.0: 0.40 0.12 0.00 0.00 0.03
-6.8: 0.35 0.11 0.00 0.00 0.03
-6.6: 0.19 0.05 0.00 0.01 0.01
-6.4: 0.11 0.03 0.00 0.00 0.01
-6.2: 0.06 0.02 0.00 0.00 0.00
-6.0: 0.05 0.01 0.00 0.00 0.00
-5.8: 0.10 0.02 0.00 0.00 0.02
-5.6: 0.13 0.01 0.00 0.00 0.04
-5.4: 0.14 0.00 0.00 0.00 0.05
-5.2: 0.21 0.00 0.00 0.00 0.08
-5.0: 0.24 0.00 0.01 0.00 0.09
-4.8: 0.28 0.00 0.01 0.00 0.10
-4.6: 0.38 0.00 0.01 0.00 0.14
-4.4: 0.46 0.00 0.02 0.00 0.17
-4.2: 0.53 0.00 0.02 0.00 0.19
-4.0: 0.56 0.00 0.03 0.00 0.19
-3.8: 0.57 0.00 0.03 0.00 0.19
-3.6: 0.55 0.00 0.03 0.00 0.18
-3.4: 0.73 0.00 0.05 0.00 0.23
-3.2: 0.75 0.00 0.05 0.00 0.24
-3.0: 0.72 0.00 0.05 0.00 0.23
-2.8: 0.66 0.00 0.04 0.00 0.22
-2.6: 0.76 0.01 0.05 0.00 0.26
-2.4: 0.83 0.01 0.05 0.00 0.29
-2.2: 0.87 0.01 0.05 0.00 0.31
-2.0: 0.91 0.01 0.04 0.00 0.34
-1.8: 0.82 0.01 0.04 0.00 0.31
-1.6: 0.81 0.01 0.03 0.00 0.32
-1.4: 0.94 0.01 0.02 0.01 0.39
-1.2: 0.72 0.01 0.02 0.01 0.30
-1.0: 0.70 0.01 0.02 0.01 0.29
-0.8: 0.68 0.02 0.02 0.01 0.27
-0.6: 0.55 0.03 0.02 0.01 0.21
-0.4: 0.49 0.03 0.02 0.01 0.18
-0.2: 0.32 0.02 0.01 0.00 0.12
0.0: 0.27 0.02 0.01 0.00 0.10
0.2: 0.11 0.01 0.00 0.00 0.04
0.4: 0.08 0.00 0.00 0.00 0.03
0.6: 0.29 0.01 0.01 0.00 0.12
0.8: 0.22 0.00 0.01 0.00 0.09
1.0: 0.33 0.00 0.02 0.00 0.12
1.2: 0.48 0.00 0.05 0.00 0.15
1.4: 0.49 0.00 0.08 0.00 0.11
1.6: 0.46 0.00 0.09 0.00 0.10
1.8: 0.43 0.00 0.07 0.00 0.10
2.0: 0.55 0.00 0.10 0.00 0.12
2.2: 0.65 0.00 0.10 0.00 0.15
2.4: 0.63 0.01 0.12 0.00 0.12
2.6: 0.68 0.01 0.10 0.00 0.15
2.8: 0.50 0.00 0.07 0.00 0.12
3.0: 0.54 0.01 0.09 0.00 0.10
3.2: 0.66 0.01 0.10 0.00 0.12
3.4: 0.75 0.00 0.11 0.00 0.14
3.6: 0.79 0.00 0.12 0.00 0.13
3.8: 0.67 0.00 0.10 0.00 0.10

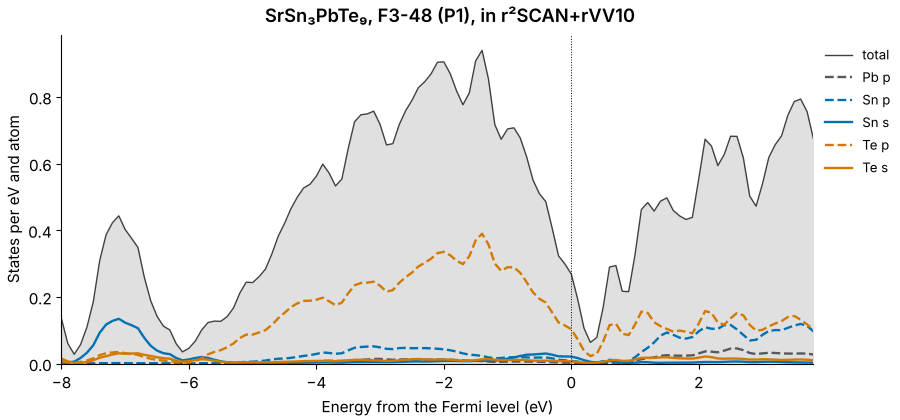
Density of states of F3-48, smeared by 0.1 eV. It is a metal. No bands along a path were calculated for this cell of 42 atoms.

F3-527, an ordering of polymorph F3, has 42 atoms in the cell that was calculated.
Relaxed:
P1; a 4.471, b 13.557, c 23.313, α 78.7, β 89.6, γ 89.9
Sr 0.694 0.364 0.834
Sr 0.695 0.033 0.833
Sr 0.143 0.612 0.600
Sn 0.812 0.701 0.836
Sn 0.168 0.804 0.002
Sn 0.656 0.834 0.429
Sn 0.678 0.602 0.139
Sn 0.160 0.472 0.001
Sn 0.677 0.261 0.139
Sn 0.170 0.139 0.001
Sn 0.678 0.933 0.139
Sn 0.105 0.293 0.564
Te 0.641 0.797 0.556
Te 0.209 0.522 0.876
Te 0.153 0.676 0.421
Te 0.183 0.764 0.148
Te 0.685 0.642 0.006
Te 0.685 0.546 0.279
Te 0.190 0.721 0.286
Te 0.218 0.737 0.720
Te 0.654 0.571 0.718
Te 0.643 0.459 0.556
Te 0.192 0.184 0.875
Te 0.147 0.334 0.429
Te 0.178 0.434 0.139
Te 0.680 0.311 0.005
Te 0.694 0.225 0.278
Te 0.109 0.387 0.273
Te 0.161 0.401 0.715
Te 0.723 0.239 0.711
Te 0.638 0.124 0.557
Te 0.208 0.848 0.877
Te 0.152 0.998 0.420
Te 0.183 0.096 0.148
Te 0.681 0.976 0.006
Te 0.608 0.884 0.284
Te 0.179 0.044 0.287
Te 0.162 0.074 0.715
Te 0.663 0.903 0.718
Pb 0.651 0.504 0.424
Pb 0.652 0.166 0.426
Pb 0.099 0.953 0.597
Sr has 8 or 9 Te at 3.31–3.95 Å; Sn has 4 to 6 Te at 2.86–3.54 Å (uncounted ones from 3.58); Pb has 6 or 7 Te at 3.01–3.72 Å (uncounted ones from 3.76); Te–Te contacts of 2.86–3.18 Å.
By those neighbours, the Sr polyhedra share corners, edges and faces with one another and form chains; the Sn polyhedra share corners and edges with one another and form chains and sheets; the Pb polyhedra share corners and edges with one another and form chains. All the bonds between cations and anions together form isolated groups and a three-dimensional network.
Volume 32.99 Å³/atom. Energy +18.7 meV/atom above DFT's lowest, where the learned potential had +18.2 above its own lowest of these.
On the final k-mesh, 8×3×2, the largest force is 0.041 eV/Å.
It is a metal, with 0.240 states per eV and atom at the Fermi level, whose weight in the atoms' spheres is 69% Te p, 13% Sn s, 5% Sn p and 5% Te s.
The relaxation and the bands in r²SCAN+rVV10 took 11191 s on 60 CPU cores (AMD EPYC), not counting earlier runs of it.

S1, an ordered state of polymorph F1, has 42 atoms in the cell that was calculated.
Its relaxation, from the learned potential's structure, with the volume in Å³/atom, the pressure in GPa, the largest force in eV/Å and the energy in meV/atom above the last step's:
31.749 +1.27 0.280 +2.65
32.388 +0.63 0.278 +0.67
32.870 -0.26 0.147 -0.98
32.592 -0.02 0.076 -2.51
32.551 +0.05 0.071 -2.85
32.603 +0.02 0.053 -2.95
32.641 -0.03 0.029 -2.98
32.641 +0.01 0.196 +2.72
33.298 -0.52 0.249 +3.59
32.495 +0.30 0.279 +1.66
32.383 +0.51 0.323 +2.11
33.061 -0.48 0.208 +1.77
32.657 -0.05 0.165 +0.75
32.633 +0.03 0.047 +0.07
32.698 -0.03 0.041 +0.04
32.711 0.00 0.018 0.00
Relaxed:
P1; a 4.462, b 13.564, c 23.154, α 101.4, β 90.5, γ 90.0
Sr 0.703 0.071 0.214
Sr 0.703 0.404 0.213
Sr 0.712 0.738 0.212
Sn 0.198 0.181 0.046
Sn 0.187 0.421 0.764
Sn 0.695 0.301 0.905
Sn 0.198 0.514 0.046
Sn 0.185 0.755 0.764
Sn 0.693 0.635 0.906
Sn 0.198 0.848 0.046
Sn 0.186 0.088 0.763
Sn 0.693 0.968 0.906
Te 0.694 0.254 0.758
Te 0.203 0.224 0.173
Te 0.650 0.162 0.489
Te 0.194 0.467 0.897
Te 0.190 0.113 0.335
Te 0.720 0.205 0.616
Te 0.699 0.013 0.039
Te 0.155 0.369 0.614
Te 0.746 0.278 0.336
Te 0.688 0.588 0.759
Te 0.205 0.557 0.173
Te 0.651 0.500 0.491
Te 0.195 0.800 0.898
Te 0.188 0.442 0.334
Te 0.655 0.545 0.619
Te 0.699 0.346 0.039
Te 0.222 0.706 0.617
Te 0.684 0.612 0.332
Te 0.688 0.921 0.759
Te 0.206 0.892 0.173
Te 0.649 0.828 0.491
Te 0.194 0.133 0.897
Te 0.246 0.779 0.333
Te 0.658 0.870 0.619
Te 0.699 0.680 0.039
Te 0.154 0.041 0.614
Te 0.692 0.944 0.335
Pb 0.129 0.325 0.469
Pb 0.115 0.651 0.454
Pb 0.122 0.986 0.464
Sr has 8 or 9 Te at 3.28–3.92 Å (uncounted ones from 3.96); Sn has 6 Te at 2.88–3.39 Å; Pb has 7 to 9 Te at 3.15–3.79 Å (uncounted ones from 3.80); Te–Te contacts of 2.89–3.19 Å.
By those neighbours, the Sr polyhedra share corners and faces with one another and form sheets; the Sn polyhedra share corners and edges with one another and form sheets; the Pb polyhedra share corners, edges and faces with one another and form sheets. All the bonds between cations and anions together form isolated groups and a three-dimensional network.

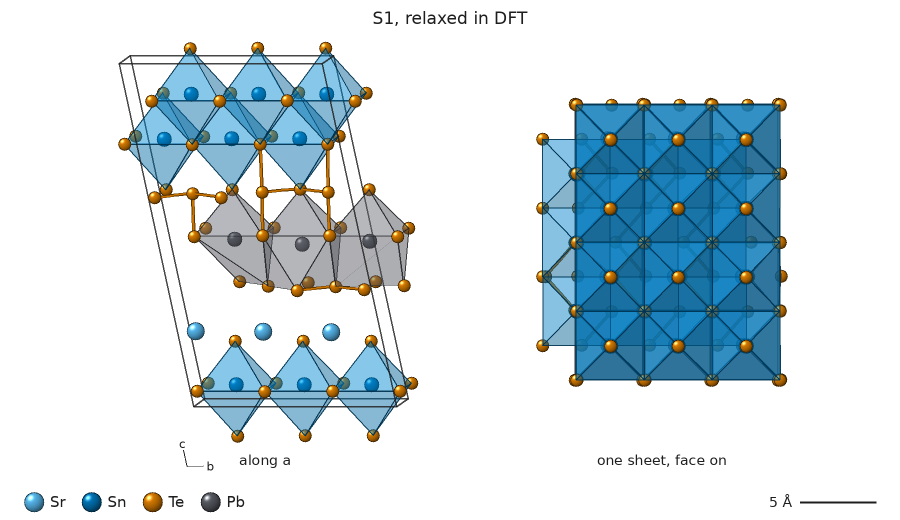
S1, relaxed in DFT, seen along a (left) and as one sheet, face on (right), with its conventional cell outlined. Polyhedra are drawn round Sn and Pb, and the bonds of Sr are left out.

Volume 32.71 Å³/atom. Energy +0.5 meV/atom above DFT's lowest, where the learned potential had 0.0 above its own lowest of these.
On the final k-mesh, 8×3×2, the largest force is 0.018 eV/Å.
It is a metal, with 0.240 states per eV and atom at the Fermi level, whose weight in the atoms' spheres is 68% Te p, 14% Sn s, 7% Sn p and 5% Te s.
The relaxation and the bands in r²SCAN+rVV10 took 4279 s on 60 CPU cores (Intel(R) Xeon(R) Processor), not counting earlier runs of it.
The density of states per eV and atom, smeared by 0.1 eV, against the energy in eV from the Fermi level. An orbital's share counts only what lies in the atoms' spheres. Energies with no states are left out. Columns: total, Sn s, Sn p, Te p, Pb p.
-8.0: 0.09 0.00 0.00 0.00 0.00
-7.8: 0.11 0.02 0.00 0.01 0.00
-7.6: 0.26 0.07 0.00 0.02 0.00
-7.4: 0.34 0.10 0.00 0.03 0.00
-7.2: 0.39 0.12 0.00 0.03 0.00
-7.0: 0.29 0.09 0.00 0.02 0.00
-6.8: 0.31 0.10 0.00 0.02 0.00
-6.6: 0.19 0.06 0.00 0.01 0.00
-6.4: 0.09 0.03 0.00 0.01 0.00
-6.2: 0.12 0.03 0.00 0.01 0.00
-6.0: 0.07 0.02 0.00 0.01 0.00
-5.8: 0.06 0.00 0.00 0.02 0.00
-5.6: 0.11 0.01 0.00 0.04 0.00
-5.4: 0.17 0.01 0.00 0.06 0.00
-5.2: 0.22 0.01 0.00 0.07 0.00
-5.0: 0.32 0.00 0.01 0.11 0.00
-4.8: 0.33 0.00 0.01 0.12 0.00
-4.6: 0.39 0.00 0.01 0.15 0.00
-4.4: 0.45 0.00 0.02 0.17 0.00
-4.2: 0.52 0.00 0.03 0.18 0.01
-4.0: 0.47 0.00 0.02 0.16 0.01
-3.8: 0.47 0.00 0.03 0.15 0.01
-3.6: 0.73 0.00 0.05 0.23 0.01
-3.4: 0.77 0.00 0.04 0.25 0.01
-3.2: 0.68 0.00 0.04 0.22 0.01
-3.0: 0.64 0.00 0.05 0.21 0.01
-2.8: 0.61 0.00 0.04 0.20 0.01
-2.6: 0.73 0.01 0.04 0.25 0.01
-2.4: 0.87 0.01 0.05 0.31 0.01
-2.2: 0.94 0.01 0.05 0.34 0.01
-2.0: 0.93 0.01 0.05 0.34 0.01
-1.8: 0.80 0.01 0.03 0.31 0.01
-1.6: 0.82 0.01 0.02 0.33 0.01
-1.4: 0.88 0.01 0.02 0.37 0.01
-1.2: 0.76 0.01 0.01 0.32 0.00
-1.0: 0.63 0.02 0.01 0.26 0.00
-0.8: 0.70 0.03 0.02 0.28 0.00
-0.6: 0.56 0.03 0.02 0.22 0.00
-0.4: 0.46 0.03 0.02 0.17 0.00
-0.2: 0.33 0.03 0.02 0.12 0.00
0.0: 0.26 0.02 0.01 0.10 0.00
0.2: 0.10 0.01 0.00 0.04 0.00
0.4: 0.08 0.01 0.00 0.03 0.00
0.6: 0.16 0.00 0.00 0.06 0.00
0.8: 0.18 0.00 0.00 0.07 0.00
1.0: 0.19 0.00 0.02 0.06 0.01
1.2: 0.60 0.00 0.09 0.15 0.02
1.4: 0.72 0.00 0.12 0.19 0.02
1.6: 0.54 0.00 0.09 0.13 0.03
1.8: 0.60 0.00 0.08 0.12 0.06
2.0: 0.63 0.01 0.10 0.13 0.05
2.2: 0.55 0.00 0.09 0.13 0.04
2.4: 0.43 0.00 0.07 0.11 0.02
2.6: 0.50 0.00 0.08 0.13 0.03
2.8: 0.63 0.01 0.10 0.14 0.04
3.0: 0.70 0.00 0.11 0.13 0.05
3.2: 0.75 0.01 0.12 0.14 0.04
3.4: 0.72 0.00 0.10 0.14 0.04
3.6: 0.63 0.00 0.08 0.11 0.04

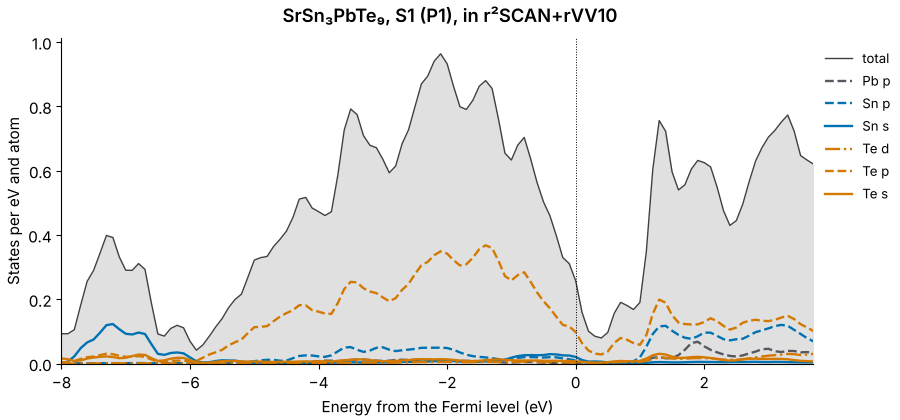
Density of states of S1, smeared by 0.1 eV. It is a metal. No bands along a path were calculated for this cell of 42 atoms.

S1285, an ordered state, has 14 atoms in the cell that was calculated.
Relaxed:
P1; a 4.483, b 4.484, c 23.039, α 84.5, β 84.5, γ 90.0
Sr 0.843 0.719 0.306
Sn 0.645 0.520 0.705
Sn 0.568 0.445 0.854
Sn 0.426 0.302 0.138
Te 0.785 0.160 0.425
Te 0.709 0.585 0.577
Te 0.285 0.660 0.425
Te 0.212 0.088 0.572
Te 0.502 0.377 0.983
Te 0.149 0.024 0.699
Te 0.364 0.240 0.263
Te 0.069 0.940 0.841
Te 0.930 0.805 0.129
Pb 0.997 0.872 0.995
Sr has 8 Te at 3.32–3.52 Å; Sn has 5 Te at 2.85–3.24 Å; Pb has 6 Te at 3.07–3.50 Å; Te–Te contacts of 2.91–3.17 Å.
By those neighbours, the Sr polyhedra share corners and faces with one another and form sheets; the Sn polyhedra share corners and edges with one another and form sheets; the Pb polyhedra share corners and edges with one another and form sheets. All the bonds between cations and anions together form isolated groups and sheets.
Volume 32.78 Å³/atom. Energy +20.9 meV/atom above DFT's lowest, where the learned potential had +17.5 above its own lowest of these.
On the final k-mesh, 8×8×2, the largest force is 0.016 eV/Å.
It is a metal, with 0.299 states per eV and atom at the Fermi level, whose weight in the atoms' spheres is 69% Te p, 11% Sn s, 8% Sn p and 4% Te s.
The relaxation and the bands in r²SCAN+rVV10 took 8214 s on 60 CPU cores (AMD EPYC), not counting earlier runs of it.

S7, an ordered state of polymorph F1, has 42 atoms in the cell that was calculated.
Its relaxation, from the learned potential's structure, with the volume in Å³/atom, the pressure in GPa, the largest force in eV/Å and the energy in meV/atom above the last step's:
31.777 +1.16 0.611 +7.71
32.416 +0.41 0.607 +4.25
32.651 +0.28 0.265 -1.52
32.696 +0.19 0.197 -2.69
32.717 +0.12 0.179 -2.72
32.871 -0.06 0.118 -3.11
32.869 -0.01 0.049 -3.31
32.852 +0.03 0.032 -3.37
32.852 +0.15 0.579 +5.91
32.199 +0.92 0.600 +7.19
32.753 +0.14 0.314 +1.92
32.659 +0.11 0.239 +1.02
32.698 +0.02 0.061 +0.09
32.706 0.00 0.027 0.00
Relaxed:
P1; a 4.474, b 13.562, c 23.084, α 78.8, β 89.1, γ 90.0
Sr 0.847 0.773 0.455
Sr 0.848 0.104 0.455
Sr 0.859 0.438 0.458
Sn 0.797 0.240 0.050
Sn 0.823 0.999 0.765
Sn 0.298 0.120 0.907
Sn 0.800 0.571 0.049
Sn 0.303 0.452 0.910
Sn 0.799 0.903 0.048
Sn 0.821 0.670 0.767
Sn 0.303 0.785 0.909
Sn 0.195 0.025 0.192
Te 0.320 0.165 0.765
Te 0.757 0.196 0.179
Te 0.351 0.594 0.494
Te 0.809 0.290 0.905
Te 0.909 0.980 0.331
Te 0.355 0.882 0.621
Te 0.300 0.409 0.046
Te 0.791 0.717 0.621
Te 0.335 0.813 0.336
Te 0.323 0.510 0.764
Te 0.758 0.530 0.178
Te 0.346 0.926 0.494
Te 0.810 0.624 0.903
Te 0.828 0.313 0.339
Te 0.290 0.217 0.619
Te 0.300 0.741 0.045
Te 0.860 0.052 0.621
Te 0.337 0.143 0.337
Te 0.324 0.837 0.764
Te 0.757 0.864 0.177
Te 0.350 0.258 0.494
Te 0.810 0.957 0.903
Te 0.831 0.642 0.338
Te 0.361 0.554 0.621
Te 0.296 0.074 0.048
Te 0.857 0.383 0.619
Te 0.395 0.477 0.339
Pb 0.199 0.351 0.212
Pb 0.820 0.336 0.764
Pb 0.200 0.686 0.211
Sr has 9 Te at 3.27–3.76 Å; Sn has 6 Te at 2.91–3.39 Å; Pb has 6 Te at 3.10–3.71 Å (uncounted ones from 3.77); Te–Te contacts of 2.85–2.97 Å.
By those neighbours, the Sr polyhedra share corners and faces with one another and form sheets; the Sn polyhedra share corners and edges with one another and form sheets; the Pb polyhedra share corners and edges with one another and form chains. All the bonds between cations and anions together form isolated groups and a three-dimensional network.

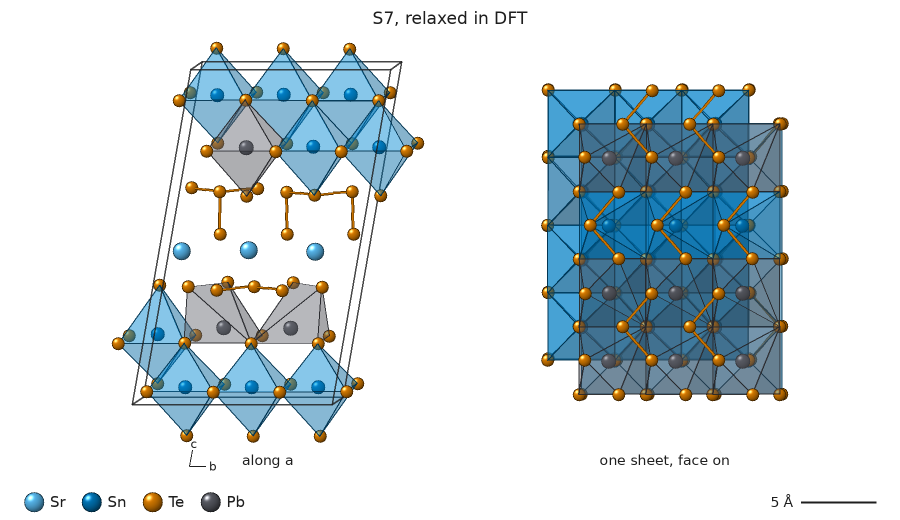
S7, relaxed in DFT, seen along a (left) and as one sheet, face on (right), with its conventional cell outlined. Polyhedra are drawn round Sn and Pb, and the bonds of Sr are left out.

Volume 32.71 Å³/atom. Energy 0.0 meV/atom above DFT's lowest, where the learned potential had +0.6 above its own lowest of these.
On the final k-mesh, 8×3×2, the largest force is 0.034 eV/Å.
It is a metal, with 0.232 states per eV and atom at the Fermi level, whose weight in the atoms' spheres is 70% Te p, 14% Sn s, 5% Sn p and 5% Te s.
The relaxation and the bands in r²SCAN+rVV10 took 25950 s on 60 CPU cores (AMD EPYC), not counting earlier runs of it.
The bands nearest the Fermi level, in eV from it:
Γ: -0.80 -0.70 -0.66 -0.60 -0.57 -0.45 -0.35 -0.18 0.07 0.12 0.38 0.41 0.47 0.54 1.07 1.12
X: -0.94 -0.82 -0.64 -0.58 -0.53 -0.44 -0.37 -0.14 0.03 0.49 0.95 1.02 1.05 1.11 1.14 1.19
Y: -1.12 -1.06 -1.01 -0.93 -0.76 -0.69 -0.51 -0.20 -0.08 0.36 1.03 1.10 1.12 1.16 1.20 1.36
Z: -0.83 -0.72 -0.70 -0.65 -0.57 -0.45 -0.36 -0.17 0.10 0.13 0.39 0.41 0.47 0.51 1.23 1.27
R_2: -0.97 -0.80 -0.78 -0.73 -0.58 -0.52 0.11 0.15 0.20 0.25 0.78 0.80 0.84 0.87 1.01 1.25
T_2: -1.11 -1.06 -1.04 -0.96 -0.78 -0.73 -0.49 -0.22 -0.04 0.43 1.02 1.06 1.12 1.13 1.16 1.24
U_2: -0.92 -0.76 -0.73 -0.65 -0.56 -0.50 -0.43 -0.13 -0.04 0.44 1.00 1.04 1.08 1.16 1.20 1.22
V_2: -1.01 -0.88 -0.81 -0.73 -0.62 -0.57 0.11 0.16 0.20 0.24 0.79 0.83 0.86 0.89 1.25 1.41
0.2 of the way from Γ to X: -0.79 -0.74 -0.69 -0.59 -0.57 -0.44 -0.41 -0.10 -0.05 0.23 0.39 0.48 0.53 0.63 1.08 1.10
0.4 of the way from Γ to X: -0.83 -0.80 -0.73 -0.60 -0.55 -0.49 -0.43 -0.19 0.07 0.33 0.49 0.58 0.72 0.81 1.07 1.10
0.6 of the way from Γ to X: -0.91 -0.82 -0.65 -0.60 -0.54 -0.47 -0.40 -0.29 0.23 0.34 0.65 0.73 0.95 1.01 1.06 1.14
0.8 of the way from Γ to X: -0.94 -0.82 -0.64 -0.58 -0.54 -0.44 -0.35 -0.27 0.16 0.42 0.83 0.91 1.03 1.14 1.15 1.19
0.2 of the way from Y to Γ: -0.94 -0.89 -0.85 -0.84 -0.78 -0.71 -0.67 -0.44 -0.01 0.32 1.10 1.17 1.20 1.29 1.37 1.39
0.4 of the way from Y to Γ: -0.90 -0.78 -0.68 -0.62 -0.41 -0.36 -0.29 -0.14 0.00 0.11 0.81 0.92 1.06 1.11 1.19 1.34
0.6 of the way from Y to Γ: -0.66 -0.60 -0.54 -0.52 -0.43 -0.40 -0.39 -0.34 -0.28 -0.25 0.93 0.99 1.10 1.14 1.21 1.26
0.8 of the way from Y to Γ: -0.85 -0.66 -0.61 -0.56 -0.51 -0.44 -0.28 -0.21 -0.03 0.07 1.04 1.09 1.10 1.16 1.20 1.25
0.2 of the way from Γ to Z: -0.80 -0.70 -0.66 -0.62 -0.57 -0.45 -0.35 -0.18 0.07 0.13 0.38 0.41 0.47 0.54 1.10 1.12
0.4 of the way from Γ to Z: -0.81 -0.70 -0.67 -0.65 -0.57 -0.45 -0.35 -0.18 0.07 0.14 0.38 0.41 0.47 0.53 1.13 1.18
0.6 of the way from Γ to Z: -0.82 -0.71 -0.70 -0.65 -0.57 -0.45 -0.36 -0.17 0.08 0.14 0.38 0.41 0.47 0.52 1.16 1.28
0.8 of the way from Γ to Z: -0.82 -0.72 -0.70 -0.65 -0.57 -0.45 -0.36 -0.17 0.09 0.14 0.39 0.41 0.47 0.51 1.19 1.31
0.2 of the way from R_2 to Γ: -0.88 -0.77 -0.77 -0.69 -0.68 -0.55 -0.37 -0.21 -0.01 0.06 0.94 0.99 1.07 1.21 1.25 1.35
0.4 of the way from R_2 to Γ: -0.90 -0.83 -0.71 -0.62 -0.59 -0.42 -0.34 -0.29 -0.17 0.01 1.12 1.23 1.25 1.29 1.34 1.39
0.6 of the way from R_2 to Γ: -0.83 -0.70 -0.63 -0.51 -0.46 -0.35 -0.33 -0.23 -0.17 -0.13 0.70 0.74 1.16 1.26 1.30 1.41
0.8 of the way from R_2 to Γ: -0.84 -0.78 -0.62 -0.53 -0.46 -0.43 -0.34 -0.18 -0.05 0.05 0.92 0.96 1.08 1.17 1.24 1.27
0.2 of the way from Γ to T_2: -0.84 -0.68 -0.62 -0.57 -0.52 -0.44 -0.28 -0.21 -0.03 0.07 1.05 1.10 1.10 1.16 1.20 1.25
0.4 of the way from Γ to T_2: -0.66 -0.62 -0.56 -0.54 -0.45 -0.41 -0.40 -0.33 -0.29 -0.24 0.95 1.00 1.10 1.15 1.20 1.29
0.6 of the way from Γ to T_2: -0.89 -0.77 -0.68 -0.58 -0.42 -0.41 -0.28 -0.15 -0.01 0.14 0.81 0.92 1.06 1.11 1.18 1.30
0.8 of the way from Γ to T_2: -0.98 -0.89 -0.85 -0.81 -0.73 -0.70 -0.66 -0.50 0.06 0.33 1.06 1.10 1.20 1.24 1.27 1.39
0.2 of the way from U_2 to Γ: -0.92 -0.79 -0.71 -0.65 -0.57 -0.48 -0.43 -0.30 0.12 0.39 0.84 0.91 1.15 1.18 1.19 1.22
0.4 of the way from U_2 to Γ: -0.90 -0.83 -0.67 -0.63 -0.58 -0.51 -0.42 -0.37 0.19 0.34 0.64 0.72 0.96 1.04 1.15 1.21
0.6 of the way from U_2 to Γ: -0.85 -0.81 -0.73 -0.61 -0.57 -0.53 -0.43 -0.25 0.06 0.35 0.47 0.57 0.73 0.82 1.13 1.18
0.8 of the way from U_2 to Γ: -0.79 -0.74 -0.69 -0.60 -0.57 -0.45 -0.42 -0.10 -0.07 0.25 0.38 0.48 0.54 0.63 1.09 1.14
0.2 of the way from Γ to V_2: -0.86 -0.75 -0.63 -0.54 -0.46 -0.43 -0.34 -0.18 -0.03 0.05 0.93 0.97 1.09 1.15 1.22 1.27
0.4 of the way from Γ to V_2: -0.77 -0.68 -0.62 -0.52 -0.47 -0.35 -0.32 -0.24 -0.15 -0.08 0.67 0.74 1.14 1.24 1.26 1.41
0.6 of the way from Γ to V_2: -0.90 -0.84 -0.69 -0.62 -0.59 -0.42 -0.36 -0.28 -0.14 0.02 1.16 1.24 1.26 1.31 1.32 1.38
0.8 of the way from Γ to V_2: -0.84 -0.79 -0.77 -0.72 -0.64 -0.57 -0.37 -0.23 -0.03 0.07 0.97 1.02 1.20 1.25 1.35 1.46
The density of states per eV and atom, smeared by 0.1 eV, against the energy in eV from the Fermi level. An orbital's share counts only what lies in the atoms' spheres. Energies with no states are left out. Columns: total, Sr d, Sn s, Sn p, Te p, Te d.
-8.0: 0.07 0.00 0.00 0.00 0.00 0.00
-7.8: 0.04 0.00 0.01 0.00 0.00 0.00
-7.6: 0.18 0.00 0.06 0.00 0.02 0.00
-7.4: 0.34 0.00 0.11 0.00 0.03 0.00
-7.2: 0.37 0.00 0.12 0.00 0.03 0.00
-7.0: 0.33 0.00 0.10 0.00 0.02 0.00
-6.8: 0.30 0.00 0.09 0.00 0.02 0.00
-6.6: 0.20 0.00 0.06 0.00 0.01 0.00
-6.4: 0.08 0.00 0.02 0.00 0.01 0.00
-6.2: 0.10 0.00 0.03 0.00 0.01 0.00
-6.0: 0.09 0.00 0.02 0.00 0.01 0.00
-5.8: 0.04 0.00 0.01 0.00 0.01 0.00
-5.6: 0.11 0.00 0.01 0.00 0.04 0.00
-5.4: 0.17 0.00 0.01 0.00 0.05 0.00
-5.2: 0.22 0.00 0.01 0.00 0.08 0.00
-5.0: 0.27 0.00 0.00 0.01 0.10 0.00
-4.8: 0.31 0.00 0.00 0.01 0.11 0.00
-4.6: 0.36 0.00 0.00 0.01 0.13 0.00
-4.4: 0.56 0.00 0.00 0.02 0.20 0.00
-4.2: 0.61 0.00 0.00 0.03 0.22 0.00
-4.0: 0.55 0.00 0.00 0.03 0.19 0.00
-3.8: 0.53 0.00 0.00 0.03 0.18 0.00
-3.6: 0.57 0.00 0.00 0.04 0.19 0.00
-3.4: 0.71 0.00 0.00 0.04 0.23 0.00
-3.2: 0.66 0.00 0.00 0.04 0.21 0.00
-3.0: 0.66 0.00 0.00 0.05 0.21 0.00
-2.8: 0.69 0.00 0.00 0.04 0.23 0.00
-2.6: 0.75 0.00 0.01 0.04 0.26 0.00
-2.4: 0.82 0.00 0.01 0.04 0.29 0.00
-2.2: 0.94 0.01 0.01 0.05 0.34 0.01
-2.0: 0.98 0.01 0.01 0.05 0.36 0.01
-1.8: 0.82 0.01 0.01 0.04 0.31 0.00
-1.6: 0.84 0.01 0.01 0.03 0.34 0.00
-1.4: 0.84 0.01 0.01 0.02 0.35 0.00
-1.2: 0.74 0.01 0.01 0.02 0.31 0.01
-1.0: 0.65 0.01 0.02 0.02 0.27 0.01
-0.8: 0.62 0.00 0.02 0.02 0.25 0.01
-0.6: 0.59 0.00 0.03 0.02 0.23 0.01
-0.4: 0.47 0.00 0.03 0.02 0.17 0.00
-0.2: 0.31 0.00 0.02 0.01 0.11 0.00
0.0: 0.25 0.00 0.02 0.01 0.10 0.00
0.2: 0.10 0.00 0.01 0.00 0.04 0.00
0.4: 0.06 0.00 0.00 0.00 0.02 0.00
0.6: 0.10 0.00 0.00 0.00 0.04 0.00
0.8: 0.18 0.00 0.00 0.00 0.08 0.00
1.0: 0.24 0.00 0.00 0.02 0.07 0.01
1.2: 0.58 0.01 0.00 0.09 0.13 0.02
1.4: 0.72 0.01 0.00 0.12 0.17 0.02
1.6: 0.58 0.00 0.00 0.10 0.13 0.02
1.8: 0.61 0.01 0.00 0.09 0.13 0.02
2.0: 0.62 0.00 0.00 0.10 0.13 0.02
2.2: 0.55 0.00 0.00 0.07 0.15 0.01
2.4: 0.56 0.01 0.01 0.10 0.11 0.02
2.6: 0.56 0.01 0.01 0.08 0.14 0.02
2.8: 0.54 0.01 0.01 0.08 0.14 0.01
3.0: 0.50 0.01 0.01 0.08 0.10 0.01
3.2: 0.61 0.01 0.00 0.10 0.12 0.02
3.4: 0.75 0.02 0.00 0.11 0.15 0.03
3.6: 0.75 0.03 0.00 0.11 0.13 0.03
3.8: 0.68 0.04 0.00 0.09 0.10 0.03
4.0: 0.70 0.06 0.00 0.08 0.09 0.04
4.2: 0.87 0.11 0.00 0.08 0.10 0.05
4.4: 0.84 0.12 0.00 0.08 0.10 0.05
4.6: 0.69 0.09 0.00 0.07 0.09 0.04
4.8: 0.60 0.08 0.00 0.06 0.07 0.03
5.0: 0.66 0.09 0.00 0.06 0.08 0.04
5.2: 0.78 0.10 0.00 0.07 0.09 0.05
5.4: 0.69 0.10 0.00 0.06 0.08 0.04
5.6: 0.83 0.13 0.00 0.07 0.08 0.05
5.8: 0.83 0.14 0.00 0.06 0.08 0.06
6.0: 0.71 0.11 0.00 0.05 0.07 0.05
6.2: 0.64 0.10 0.00 0.03 0.06 0.05
6.4: 0.66 0.09 0.00 0.04 0.06 0.05

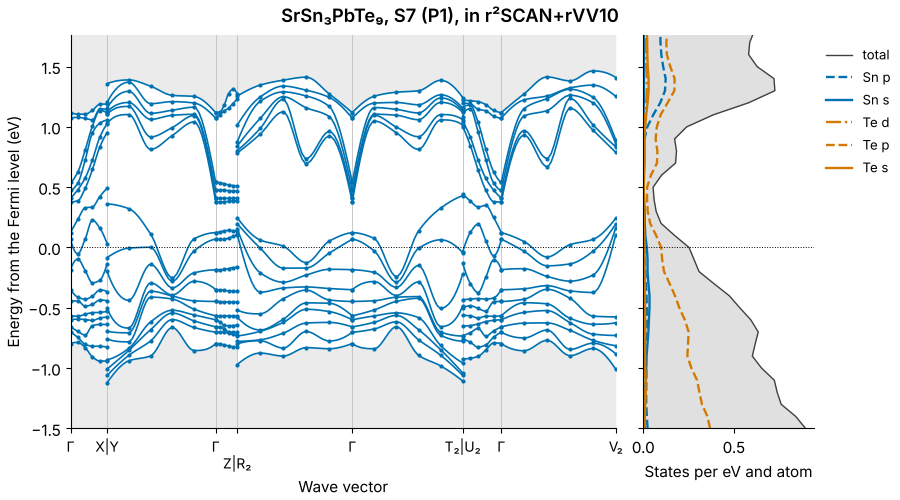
Bands and density of states of S7, in its cell of 42 atoms. It is a metal. Dots are calculated levels and lines join them in order of energy; only 16 bands round the Fermi level were kept, and any others lie in the grey areas.
